# The orderings of Mn2Cu2Sn2O9 on framework F3

The nominal charges in Mn2Cu2Sn2O9 are Mn +4, Cu +1, Sn +4 and O -2. This lists ways in which its elements can be arranged on one framework, each relaxed, atoms and cell together. These energies come from a learned interatomic potential, not from DFT, and are for static structures at zero pressure.

Framework F3 was taken from state S566. In its cell of 60 atoms, Mn, Cu and Sn share sites, which gives 9465511770 arrangements. With the shared sites taken as alike it has space group P1, and 2 symmetry operations map the cell on itself. 1506 distinct ones were relaxed. A lattice cluster expansion proposed most of them, by importance sampling, but every energy is the potential's own.

The mean cell, in Å and degrees: a 8.296, b 8.919, c 9.760, α 105.2, β 94.0, γ 106.7
Its other atoms, in fractional coordinates:
O 0.173 0.122 0.585
O 0.490 0.769 0.268
O 0.988 0.273 0.106
O 0.285 0.916 0.409
O 0.665 0.621 0.415
O 0.012 0.771 0.233
O 0.323 0.415 0.881
O 0.141 0.580 0.056
O 0.129 0.581 0.389
O 0.790 0.440 0.229
O 0.316 0.444 0.214
O 0.010 0.768 0.578
O 0.174 0.121 0.252
O 0.818 0.940 0.035
O 0.635 0.083 0.221
O 0.290 0.935 0.069
O 0.478 0.758 0.932
O 0.510 0.267 0.403
O 0.673 0.627 0.080
O 0.986 0.269 0.763
O 0.478 0.767 0.599
O 0.791 0.419 0.904
O 0.159 0.116 0.920
O 0.509 0.274 0.732
O 0.822 0.924 0.376
O 0.630 0.079 0.553
O 0.625 0.081 0.890
O 0.285 0.932 0.744
O 0.813 0.935 0.706
O 0.507 0.281 0.068
O 0.670 0.619 0.750
O 0.315 0.430 0.534
O 0.134 0.580 0.720
O 0.787 0.433 0.563
O 0.982 0.263 0.433
O 0.009 0.758 0.912
The shared sites:
1 0.148 0.348 0.987
2 0.400 0.100 0.565
3 0.243 0.730 0.588
4 0.053 0.981 0.054
5 0.153 0.350 0.324
6 0.899 0.610 0.400
7 0.243 0.730 0.918
8 0.050 0.986 0.388
9 0.652 0.855 0.151
10 0.403 0.104 0.233
11 0.249 0.719 0.257
12 0.045 0.978 0.718
13 0.649 0.850 0.487
14 0.901 0.597 0.064
15 0.753 0.222 0.088
16 0.552 0.476 0.549
17 0.645 0.850 0.819
18 0.397 0.116 0.900
19 0.748 0.228 0.422
20 0.547 0.491 0.880
21 0.151 0.350 0.650
22 0.901 0.600 0.731
23 0.751 0.218 0.752
24 0.549 0.482 0.214

Each line gives the elements on the shared sites in that order, the space group before relaxing if it isn't P1, the number of arrangements that symmetry makes the same as this one, the relaxed volume in Å³/atom, and the energy in meV per atom above the lowest state of Mn2Cu2Sn2O9 that the search found. These are the 100 lowest of the 1506, in no order.

Sn Cu Mn Mn Sn Cu Mn Mn Sn Cu Mn Mn Sn Cu Sn Mn Sn Cu Mn Sn Sn Cu Cu Cu, ×2, 10.86, +28.3
Sn Cu Sn Mn Sn Cu Mn Mn Sn Cu Cu Mn Sn Cu Cu Mn Sn Cu Sn Mn Sn Cu Mn Mn, ×2, 10.85, +28.9
Sn Cu Cu Mn Sn Cu Sn Mn Sn Cu Mn Mn Sn Cu Cu Mn Sn Cu Mn Mn Sn Cu Mn Sn, ×2, 10.86, +28.7
Sn Cu Mn Cu Sn Cu Mn Mn Sn Cu Sn Mn Sn Cu Mn Cu Sn Cu Mn Sn Sn Cu Mn Mn, ×2, 10.86, +29.2
Sn Cu Mn Sn Sn Cu Mn Mn Sn Cu Mn Cu Sn Cu Mn Cu Sn Cu Mn Mn Sn Cu Sn Mn, ×2, 10.85, +28.2
Sn Cu Cu Mn Sn Cu Sn Mn Sn Cu Mn Mn Sn Cu Mn Mn Sn Cu Mn Cu Sn Cu Sn Mn, ×2, 10.85, +29.7
Sn Cu Cu Mn Sn Cu Mn Mn Sn Cu Mn Sn Sn Cu Mn Cu Sn Cu Mn Sn Sn Cu Mn Mn, ×2, 10.86, +29.6
Sn Cu Mn Sn Sn Cu Cu Mn Sn Cu Mn Mn Sn Cu Mn Mn Sn Cu Mn Sn Sn Cu Mn Cu, ×2, 10.85, +29.7
Sn Cu Mn Sn Sn Cu Mn Mn Sn Cu Mn Cu Sn Cu Mn Mn Sn Cu Sn Mn Sn Cu Mn Cu, ×2, 10.86, +29.2
Sn Cu Mn Mn Sn Cu Sn Mn Sn Cu Cu Mn Sn Cu Cu Mn Sn Cu Mn Sn Sn Cu Mn Mn, ×2, 10.86, +28.7
Sn Cu Sn Mn Sn Cu Cu Mn Sn Cu Mn Mn Sn Cu Sn Mn Sn Cu Cu Mn Sn Cu Mn Mn, ×1, 10.87, +29.1
Sn Cu Cu Mn Sn Cu Mn Mn Sn Cu Sn Mn Sn Cu Mn Mn Sn Cu Cu Mn Sn Cu Sn Mn, ×2, 10.86, +28.4
Sn Cu Mn Mn Sn Cu Cu Mn Sn Cu Sn Mn Sn Cu Mn Mn Sn Cu Sn Mn Sn Cu Mn Cu, ×2, 10.85, +28.9
Sn Cu Mn Sn Sn Cu Mn Mn Sn Cu Mn Cu Sn Cu Mn Mn Sn Cu Mn Sn Sn Cu Mn Cu, ×2, 10.86, +28.6
Sn Cu Sn Mn Sn Cu Cu Cu Sn Cu Mn Mn Sn Cu Mn Mn Sn Cu Mn Sn Sn Cu Mn Mn, ×2, 10.85, +29.7
Sn Cu Sn Mn Sn Cu Cu Mn Sn Cu Cu Sn Sn Cu Mn Mn Sn Cu Mn Mn Sn Cu Mn Mn, ×2, 10.85, +29.6
Sn Cu Sn Mn Sn Cu Cu Mn Sn Cu Mn Mn Sn Cu Mn Cu Sn Cu Mn Mn Sn Cu Mn Sn, ×2, 10.85, +29.3
Sn Cu Mn Sn Sn Cu Mn Cu Sn Cu Mn Mn Sn Cu Mn Sn Sn Cu Mn Mn Sn Cu Mn Cu, ×2, 10.86, +28.4
Sn Cu Cu Mn Sn Cu Sn Mn Sn Cu Mn Mn Sn Cu Mn Sn Sn Cu Mn Mn Sn Cu Cu Mn, ×2, 10.86, +28.3
Sn Cu Sn Mn Sn Cu Cu Cu Sn Cu Mn Sn Sn Cu Mn Mn Sn Cu Mn Mn Sn Cu Mn Mn, ×2, 10.85, +27.1
Sn Cu Sn Mn Sn Cu Mn Mn Sn Cu Cu Mn Sn Cu Cu Mn Sn Cu Mn Sn Sn Cu Mn Mn, ×2, 10.86, +28.1
Sn Cu Mn Mn Sn Cu Cu Mn Sn Cu Mn Sn Sn Cu Cu Mn Sn Cu Sn Mn Sn Cu Mn Mn, ×2, 10.86, +28.1
Sn Cu Mn Sn Sn Cu Mn Mn Sn Cu Mn Mn Sn Cu Cu Cu Sn Cu Mn Mn Sn Cu Sn Mn, ×2, 10.85, +29.7
Sn Cu Cu Mn Sn Cu Mn Mn Sn Cu Sn Mn Sn Cu Cu Mn Sn Cu Mn Mn Sn Cu Sn Mn, ×1, 10.87, +29.1
Sn Cu Mn Mn Sn Cu Cu Mn Sn Cu Sn Mn Sn Cu Mn Cu Sn Cu Mn Mn Sn Cu Sn Mn, ×2, 10.86, +28.7
Sn Cu Sn Mn Sn Cu Cu Mn Sn Cu Mn Mn Sn Cu Cu Mn Sn Cu Mn Sn Sn Cu Mn Mn, ×2, 10.86, +28.2
Sn Cu Sn Cu Sn Cu Mn Cu Sn Cu Mn Sn Sn Cu Mn Mn Sn Cu Mn Mn Sn Cu Mn Mn, ×2, 10.85, +29.6
Sn Cu Cu Mn Sn Cu Mn Sn Sn Cu Mn Mn Sn Cu Cu Mn Sn Cu Mn Sn Sn Cu Mn Mn, ×1, 10.86, +28.6
Sn Cu Sn Mn Sn Cu Mn Cu Sn Cu Mn Mn Sn Cu Mn Cu Sn Cu Mn Mn Sn Cu Mn Sn, ×2, 10.86, +28.3
Sn Cu Mn Mn Sn Cu Mn Mn Sn Cu Mn Mn Sn Cu Mn Mn Sn Cu Sn Sn Sn Cu Cu Cu, ×2, 10.85, +27.2
Sn Cu Mn Mn Sn Cu Mn Mn Sn Cu Mn Mn Sn Cu Cu Cu Sn Cu Sn Mn Sn Cu Mn Sn, ×2, 10.86, +28.3
Sn Cu Mn Sn Sn Cu Mn Cu Sn Cu Mn Mn Sn Cu Mn Cu Sn Cu Mn Mn Sn Cu Sn Mn, ×2, 10.86, +28.1
Sn Cu Mn Sn Sn Cu Mn Cu Sn Cu Mn Mn Sn Cu Mn Mn Sn Cu Cu Mn Sn Cu Mn Sn, ×2, 10.86, +28.0
Sn Cu Mn Mn Sn Cu Mn Cu Sn Cu Sn Mn Sn Cu Mn Cu Sn Cu Mn Mn Sn Cu Sn Mn, ×2, 10.85, +29.8
Sn Cu Cu Mn Sn Cu Mn Mn Sn Cu Mn Sn Sn Cu Mn Mn Sn Cu Sn Mn Sn Cu Mn Cu, ×2, 10.86, +29.7
Sn Cu Mn Mn Sn Cu Sn Mn Sn Cu Mn Cu Sn Cu Cu Mn Sn Cu Mn Sn Sn Cu Mn Mn, ×2, 10.86, +28.5
Sn Cu Mn Mn Sn Cu Cu Mn Sn Cu Sn Mn Sn Cu Mn Mn Sn Cu Mn Mn Sn Cu Sn Cu, ×2, 10.85, +29.7
Sn Cu Cu Mn Sn Cu Sn Mn Sn Cu Mn Mn Sn Cu Mn Sn Sn Cu Mn Mn Sn Cu Mn Cu, ×2, 10.85, +29.3
Sn Cu Mn Mn Sn Cu Mn Sn Sn Cu Cu Mn Sn Cu Sn Mn Sn Cu Mn Cu Sn Cu Mn Mn, ×2, 10.86, +29.7
Sn Cu Mn Cu Sn Cu Mn Mn Sn Cu Sn Mn Sn Cu Mn Mn Sn Cu Mn Sn Sn Cu Mn Cu, ×2, 10.86, +28.3
Sn Cu Mn Sn Sn Cu Mn Mn Sn Cu Mn Cu Sn Cu Mn Mn Sn Cu Mn Mn Sn Cu Sn Cu, ×2, 10.86, +29.6
Sn Cu Sn Mn Sn Cu Mn Cu Sn Cu Mn Mn Sn Cu Mn Mn Sn Cu Mn Cu Sn Cu Mn Sn, ×2, 10.86, +29.2
Sn Cu Mn Sn Sn Cu Mn Mn Sn Cu Mn Cu Sn Cu Mn Sn Sn Cu Mn Mn Sn Cu Mn Cu, ×1, 10.87, +29.1
Sn Cu Sn Mn Sn Cu Mn Mn Sn Cu Cu Mn Sn Cu Mn Mn Sn Cu Mn Cu Sn Cu Mn Sn, ×2, 10.85, +29.3
Sn Cu Cu Mn Sn Cu Sn Mn Sn Cu Mn Mn Sn Cu Mn Mn Sn Cu Sn Cu Sn Cu Mn Mn, ×2, 10.85, +29.7
Sn Cu Mn Mn Sn Cu Cu Mn Sn Cu Sn Mn Sn Cu Mn Cu Sn Cu Mn Sn Sn Cu Mn Mn, ×2, 10.85, +29.3
Sn Cu Cu Mn Sn Cu Mn Mn Sn Cu Sn Mn Sn Cu Cu Mn Sn Cu Mn Sn Sn Cu Mn Mn, ×2, 10.86, +29.2
Sn Cu Mn Mn Sn Cu Mn Mn Sn Cu Mn Mn Sn Cu Cu Cu Sn Cu Mn Sn Sn Cu Mn Sn, ×2, 10.86, +28.4
Sn Cu Mn Sn Sn Cu Cu Cu Sn Cu Sn Mn Sn Cu Mn Mn Sn Cu Mn Mn Sn Cu Mn Mn, ×2, 10.86, +28.3
Sn Cu Cu Sn Sn Cu Sn Mn Sn Cu Cu Mn Sn Cu Mn Mn Sn Cu Mn Mn Sn Cu Mn Mn, ×2, 10.85, +29.5
Sn Cu Sn Sn Sn Cu Mn Cu Sn Cu Mn Cu Sn Cu Mn Mn Sn Cu Mn Mn Sn Cu Mn Mn, ×2, 10.85, +28.4
Sn Cu Sn Mn Sn Cu Mn Cu Sn Cu Mn Mn Sn Cu Sn Mn Sn Cu Mn Cu Sn Cu Mn Mn, ×1, 10.86, +28.6
Sn Cu Mn Mn Sn Cu Cu Mn Sn Cu Mn Sn Sn Cu Sn Mn Sn Cu Mn Mn Sn Cu Cu Mn, ×2, 10.86, +28.3
Sn Cu Sn Mn Sn Cu Mn Cu Sn Cu Mn Mn Sn Cu Mn Mn Sn Cu Sn Mn Sn Cu Mn Cu, ×2, 10.85, +28.1
Sn Cu Mn Sn Sn Cu Cu Mn Sn Cu Mn Mn Sn Cu Cu Mn Sn Cu Mn Sn Sn Cu Mn Mn, ×2, 10.84, +29.1
Sn Cu Sn Mn Sn Cu Mn Mn Sn Cu Mn Cu Sn Cu Mn Cu Sn Cu Mn Sn Sn Cu Mn Mn, ×2, 10.85, +29.0
Sn Cu Cu Mn Sn Cu Mn Mn Sn Cu Sn Mn Sn Cu Mn Cu Sn Cu Mn Sn Sn Cu Mn Mn, ×2, 10.86, +29.4
Sn Cu Mn Mn Sn Cu Cu Mn Sn Cu Sn Mn Sn Cu Cu Mn Sn Cu Mn Sn Sn Cu Mn Mn, ×2, 10.86, +28.3
Sn Cu Sn Mn Sn Cu Mn Cu Sn Cu Mn Mn Sn Cu Mn Cu Sn Cu Mn Mn Sn Cu Sn Mn, ×2, 10.85, +28.1
Sn Cu Sn Mn Sn Cu Mn Mn Sn Cu Cu Mn Sn Cu Sn Mn Sn Cu Mn Cu Sn Cu Mn Mn, ×2, 10.86, +28.7
Sn Cu Sn Sn Sn Cu Mn Mn Sn Cu Cu Cu Sn Cu Mn Mn Sn Cu Mn Mn Sn Cu Mn Mn, ×2, 10.85, +27.2
Sn Cu Cu Mn Sn Cu Mn Sn Sn Cu Mn Mn Sn Cu Sn Mn Sn Cu Mn Mn Sn Cu Mn Cu, ×2, 10.86, +29.7
Sn Cu Sn Sn Sn Cu Cu Mn Sn Cu Cu Mn Sn Cu Mn Mn Sn Cu Mn Mn Sn Cu Mn Mn, ×2, 10.85, +28.4
Sn Cu Mn Sn Sn Cu Sn Cu Sn Cu Mn Cu Sn Cu Mn Mn Sn Cu Mn Mn Sn Cu Mn Mn, ×2, 10.85, +29.6
Sn Cu Sn Mn Sn Cu Cu Cu Sn Cu Sn Mn Sn Cu Mn Mn Sn Cu Mn Mn Sn Cu Mn Mn, ×2, 10.86, +28.4
Sn Cu Sn Mn Sn Cu Cu Mn Sn Cu Mn Mn Sn Cu Mn Mn Sn Cu Mn Sn Sn Cu Cu Mn, ×2, 10.85, +29.0
Sn Cu Sn Sn Sn Cu Cu Cu Sn Cu Mn Mn Sn Cu Mn Mn Sn Cu Mn Mn Sn Cu Mn Mn, ×2, 10.85, +27.2
Sn Cu Sn Mn Sn Cu Cu Mn Sn Cu Mn Mn Sn Cu Mn Cu Sn Cu Mn Sn Sn Cu Mn Mn, ×2, 10.85, +28.4
Sn Cu Mn Sn Sn Cu Mn Mn Sn Cu Mn Cu Sn Cu Cu Mn Sn Cu Mn Sn Sn Cu Mn Mn, ×2, 10.85, +28.8
Sn Cu Cu Sn Sn Cu Mn Mn Sn Cu Mn Mn Sn Cu Mn Cu Sn Cu Mn Mn Sn Cu Sn Mn, ×2, 10.87, +29.5
Sn Cu Sn Mn Sn Cu Mn Mn Sn Cu Mn Cu Sn Cu Mn Cu Sn Cu Mn Mn Sn Cu Sn Mn, ×2, 10.84, +29.1
Sn Cu Mn Mn Sn Cu Sn Mn Sn Cu Mn Cu Sn Cu Mn Mn Sn Cu Mn Cu Sn Cu Sn Mn, ×2, 10.84, +29.1
Sn Cu Sn Mn Sn Cu Mn Mn Sn Cu Cu Mn Sn Cu Mn Mn Sn Cu Mn Sn Sn Cu Cu Mn, ×2, 10.86, +28.7
Sn Cu Sn Sn Sn Cu Mn Cu Sn Cu Cu Mn Sn Cu Mn Mn Sn Cu Mn Mn Sn Cu Mn Mn, ×2, 10.85, +27.3
Sn Cu Cu Mn Sn Cu Mn Mn Sn Cu Sn Mn Sn Cu Mn Mn Sn Cu Cu Mn Sn Cu Mn Sn, ×2, 10.86, +28.7
Sn Cu Cu Mn Sn Cu Sn Mn Sn Cu Mn Mn Sn Cu Sn Mn Sn Cu Cu Mn Sn Cu Mn Mn, ×2, 10.85, +29.7
Sn Cu Sn Mn Sn Cu Mn Cu Sn Cu Mn Mn Sn Cu Sn Mn Sn Cu Mn Mn Sn Cu Mn Cu, ×2, 10.85, +29.8
Sn Cu Mn Mn Sn Cu Mn Sn Sn Cu Mn Cu Sn Cu Sn Mn Sn Cu Cu Mn Sn Cu Mn Mn, ×2, 10.85, +28.0
Sn Cu Cu Mn Sn Cu Mn Mn Sn Cu Sn Mn Sn Cu Mn Sn Sn Cu Mn Mn Sn Cu Cu Mn, ×2, 10.85, +28.2
Sn Cu Mn Mn Sn Cu Cu Mn Sn Cu Sn Mn Sn Cu Sn Mn Sn Cu Cu Mn Sn Cu Mn Mn, ×2, 10.86, +28.6
Sn Cu Cu Mn Sn Cu Mn Mn Sn Cu Sn Mn Sn Cu Mn Mn Sn Cu Sn Mn Sn Cu Mn Cu, ×2, 10.85, +28.8
Sn Cu Mn Mn Sn Cu Sn Mn Sn Cu Mn Cu Sn Cu Mn Sn Sn Cu Mn Cu Sn Cu Mn Mn, ×2, 10.86, +28.3
Sn Cu Mn Mn Sn Cu Cu Mn Sn Cu Sn Mn Sn Cu Mn Cu Sn Cu Mn Mn Sn Cu Mn Sn, ×2, 10.85, +28.9
Sn Cu Sn Mn Sn Cu Mn Cu Sn Cu Mn Mn Sn Cu Mn Cu Sn Cu Sn Mn Sn Cu Mn Mn, ×2, 10.84, +29.1
Sn Cu Sn Mn Sn Cu Mn Mn Sn Cu Mn Cu Sn Cu Mn Mn Sn Cu Mn Sn Sn Cu Mn Cu, ×2, 10.86, +28.7
Sn Cu Sn Mn Sn Cu Cu Mn Sn Cu Mn Mn Sn Cu Mn Mn Sn Cu Sn Mn Sn Cu Mn Cu, ×2, 10.86, +29.3
Sn Cu Cu Mn Sn Cu Mn Mn Sn Cu Sn Mn Sn Cu Mn Mn Sn Cu Mn Sn Sn Cu Mn Cu, ×2, 10.85, +29.3
Sn Cu Mn Sn Sn Cu Mn Mn Sn Cu Mn Cu Sn Cu Cu Mn Sn Cu Mn Mn Sn Cu Sn Mn, ×2, 10.85, +28.4
Sn Cu Sn Mn Sn Cu Cu Mn Sn Cu Mn Mn Sn Cu Mn Cu Sn Cu Mn Mn Sn Cu Sn Mn, ×2, 10.85, +28.8
Sn Cu Sn Mn Sn Cu Cu Mn Sn Cu Mn Mn Sn Cu Mn Mn Sn Cu Cu Mn Sn Cu Mn Sn, ×2, 10.86, +29.2
Sn Cu Cu Mn Sn Cu Mn Sn Sn Cu Mn Mn Sn Cu Mn Cu Sn Cu Mn Mn Sn Cu Sn Mn, ×2, 10.87, +28.2
Sn Cu Sn Mn Sn Cu Mn Mn Sn Cu Cu Mn Sn Cu Mn Mn Sn Cu Sn Mn Sn Cu Cu Mn, ×2, 10.86, +28.6
Sn Cu Mn Mn Sn Cu Cu Mn Sn Cu Mn Sn Sn Cu Mn Cu Sn Cu Mn Sn Sn Cu Mn Mn, ×2, 10.85, +28.8
Sn Cu Cu Mn Sn Cu Mn Mn Sn Cu Mn Sn Sn Cu Cu Mn Sn Cu Mn Sn Sn Cu Mn Mn, ×2, 10.85, +29.6
Sn Cu Mn Mn Sn Cu Cu Mn Sn Cu Mn Sn Sn Cu Mn Mn Sn Cu Mn Sn Sn Cu Cu Mn, ×2, 10.84, +29.1
Sn Cu Mn Sn Sn Cu Cu Cu Sn Cu Mn Sn Sn Cu Mn Mn Sn Cu Mn Mn Sn Cu Mn Mn, ×2, 10.86, +28.4
Sn Cu Mn Mn Sn Cu Cu Cu Sn Cu Sn Sn Sn Cu Mn Mn Sn Cu Mn Mn Sn Cu Mn Mn, ×2, 10.85, +27.2
Sn Cu Mn Sn Sn Cu Mn Mn Sn Cu Mn Cu Sn Cu Mn Mn Sn Cu Mn Cu Sn Cu Mn Sn, ×2, 10.86, +29.3
Sn Cu Cu Mn Sn Cu Mn Mn Sn Cu Sn Mn Sn Cu Sn Mn Sn Cu Mn Mn Sn Cu Cu Mn, ×2, 10.86, +29.7
Sn Cu Mn Mn Sn Cu Cu Mn Sn Cu Sn Mn Sn Cu Mn Sn Sn Cu Cu Mn Sn Cu Mn Mn, ×2, 10.86, +28.7

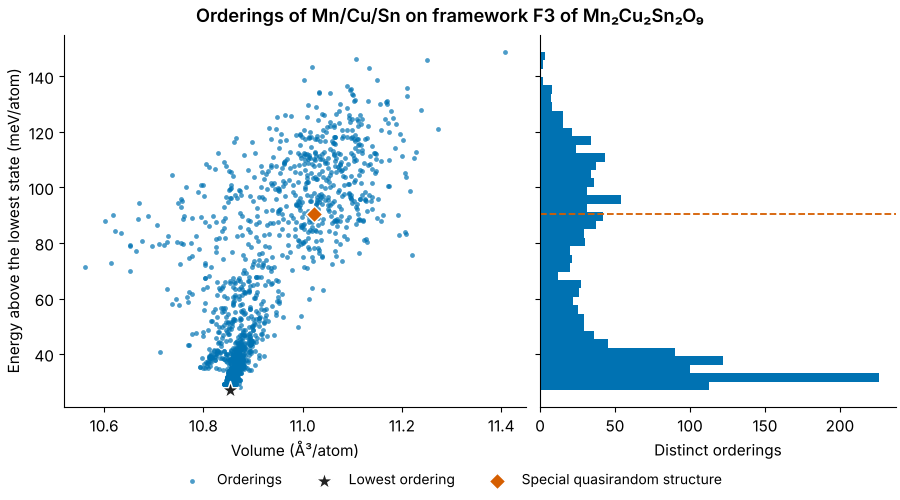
A sample of 1,506 orderings of Mn/Cu/Sn in the 60-atom cell of framework F3, weighted towards low energies, lies from +27.1 to +148.9 meV/atom once relaxed. The special quasirandom structure lies at +90.5.
